# Thermoelectric transport: AlAsXeO5, polymorph S16

The bands are VASP's, in r²SCAN, with a Hubbard U where the polymorph has one.

The nominal charges in AlAsXeO5 are Al +3, As +5, Xe +2 and O -2.

## Thermoelectric transport in AlAsXeO5 (S16)

State S16 stands for the polymorph. Values are also given for S9, which has no share of its own. The bands, and any rates of scattering, are those of the calculation of the carriers.

## Ordering S16

### From the bands alone

The Seebeck coefficient S is the mean entropy that a carrier takes with it, over its charge. It depends on how the time between collisions changes with energy, and not on its size, so with few carriers, all of one kind, the bands nearly settle it. Rigid bands are filled to each doping. Two simple models show how much it hangs on the scattering: one time for all carriers, and a rate in proportion to the density of states, as sound waves give. σ/τ is the conductivity for each second of that one time. A mean S is tr(σS)/tr σ, in which each direction counts by its conductivity, so off-diagonal terms can put it outside the three entries shown. The second model's rate can turn the sign of S, which is that model's doing and no prediction. Where heat excites about as many carriers as the doping gives, electrons and holes cancel in S, which then hangs on the gap and on the ratio of their times.

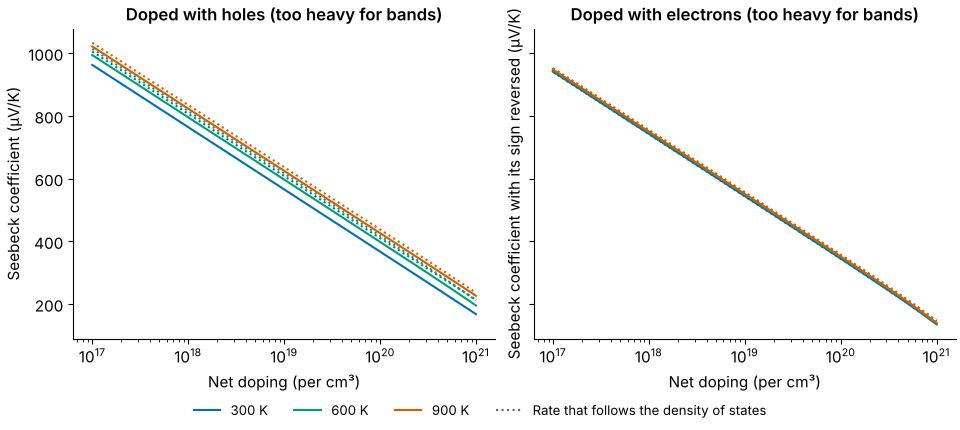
The Seebeck coefficient of state S16 of AlAsXeO5 from its bands alone, for grains side by side. Solid lines give every carrier the same time between collisions, and dotted ones a rate of scattering in proportion to the density of states. Where the carriers are too heavy for bands, the values are only formal.

With holes, which are too heavy for band transport, so that these are formal values, BoltzTraP2's sums give the following, with S in μV/K:

| T (K) | Net doping per cm³ | Fermi level into the band (eV) | S xx | S yy | S zz | Mean S | Mean S in the second model | σ/τ (S/(m s)) |
| --- | --- | --- | --- | --- | --- | --- | --- | --- |
| 300 | 10¹⁷ | −0.253 | +973 | +949 | +981 | +963 | +1005 | 3.25×10¹³ |
| 300 | 3×10¹⁷ | −0.225 | +879 | +854 | +887 | +868 | +911 | 9.74×10¹³ |
| 300 | 10¹⁸ | −0.194 | +775 | +750 | +783 | +764 | +807 | 3.25×10¹⁴ |
| 300 | 3×10¹⁸ | −0.166 | +680 | +656 | +688 | +670 | +712 | 9.74×10¹⁴ |
| 300 | 10¹⁹ | −0.134 | +577 | +552 | +584 | +566 | +609 | 3.24×10¹⁵ |
| 300 | 3×10¹⁹ | −0.106 | +482 | +457 | +490 | +471 | +514 | 9.70×10¹⁵ |
| 300 | 10²⁰ | −0.074 | +378 | +353 | +386 | +367 | +411 | 3.21×10¹⁶ |
| 300 | 3×10²⁰ | −0.044 | +283 | +258 | +293 | +272 | +317 | 9.37×10¹⁶ |
| 300 | 10²¹ | −0.007 | +178 | +154 | +192 | +168 | +214 | 2.87×10¹⁷ |
| 600 | 10¹⁷ | −0.535 | +997 | +989 | +1337 | +994 | +1014 | 2.31×10¹³ |
| 600 | 3×10¹⁷ | −0.478 | +903 | +895 | +1243 | +900 | +919 | 6.94×10¹³ |
| 600 | 10¹⁸ | −0.416 | +799 | +791 | +1139 | +796 | +816 | 2.31×10¹⁴ |
| 600 | 3×10¹⁸ | −0.359 | +704 | +696 | +1044 | +701 | +721 | 6.93×10¹⁴ |
| 600 | 10¹⁹ | −0.297 | +600 | +592 | +941 | +597 | +617 | 2.31×10¹⁵ |
| 600 | 3×10¹⁹ | −0.240 | +506 | +498 | +846 | +503 | +522 | 6.92×10¹⁵ |
| 600 | 10²⁰ | −0.177 | +401 | +394 | +743 | +398 | +418 | 2.29×10¹⁶ |
| 600 | 3×10²⁰ | −0.118 | +306 | +299 | +651 | +303 | +322 | 6.78×10¹⁶ |
| 600 | 10²¹ | −0.048 | +197 | +193 | +554 | +196 | +212 | 2.14×10¹⁷ |
| 900 | 10¹⁷ | −0.827 | +1019 | +1026 | +1304 | +1022 | +1034 | 1.80×10¹³ |
| 900 | 3×10¹⁷ | −0.742 | +925 | +931 | +1209 | +927 | +939 | 5.41×10¹³ |
| 900 | 10¹⁸ | −0.648 | +821 | +827 | +1105 | +823 | +835 | 1.80×10¹⁴ |
| 900 | 3×10¹⁸ | −0.563 | +726 | +733 | +1011 | +729 | +741 | 5.41×10¹⁴ |
| 900 | 10¹⁹ | −0.470 | +622 | +629 | +907 | +625 | +637 | 1.80×10¹⁵ |
| 900 | 3×10¹⁹ | −0.384 | +528 | +534 | +812 | +530 | +542 | 5.40×10¹⁵ |
| 900 | 10²⁰ | −0.290 | +424 | +431 | +708 | +426 | +438 | 1.79×10¹⁶ |
| 900 | 3×10²⁰ | −0.203 | +328 | +336 | +612 | +331 | +343 | 5.30×10¹⁶ |
| 900 | 10²¹ | −0.102 | +222 | +233 | +502 | +227 | +236 | 1.68×10¹⁷ |

With four different tenths of the k-points left out of the fit, the mean S at 300 K and 10¹⁹ holes per cm³ is +566.4, +565.7, +566.0 and +566.3.

With electrons, which are too heavy for band transport, so that these are formal values, BoltzTraP2's sums give the following, with S in μV/K:

| T (K) | Net doping per cm³ | Fermi level into the band (eV) | S xx | S yy | S zz | Mean S | Mean S in the second model | σ/τ (S/(m s)) |
| --- | --- | --- | --- | --- | --- | --- | --- | --- |
| 300 | 10¹⁷ | −0.262 | −942 | −906 | −928 | −942 | −941 | 2.04×10¹³ |
| 300 | 3×10¹⁷ | −0.233 | −847 | −812 | −833 | −847 | −846 | 6.13×10¹³ |
| 300 | 10¹⁸ | −0.202 | −743 | −708 | −729 | −743 | −742 | 2.04×10¹⁴ |
| 300 | 3×10¹⁸ | −0.174 | −649 | −613 | −635 | −649 | −647 | 6.13×10¹⁴ |
| 300 | 10¹⁹ | −0.142 | −545 | −509 | −531 | −545 | −544 | 2.04×10¹⁵ |
| 300 | 3×10¹⁹ | −0.114 | −450 | −414 | −436 | −450 | −449 | 6.10×10¹⁵ |
| 300 | 10²⁰ | −0.082 | −345 | −310 | −332 | −345 | −345 | 2.01×10¹⁶ |
| 300 | 3×10²⁰ | −0.053 | −248 | −213 | −235 | −248 | −248 | 5.78×10¹⁶ |
| 300 | 10²¹ | −0.018 | −135 | −100 | −124 | −135 | −138 | 1.67×10¹⁷ |
| 600 | 10¹⁷ | −0.545 | −947 | −929 | −942 | −947 | −952 | 1.04×10¹³ |
| 600 | 3×10¹⁷ | −0.488 | −853 | −834 | −847 | −853 | −857 | 3.11×10¹³ |
| 600 | 10¹⁸ | −0.426 | −749 | −731 | −744 | −749 | −753 | 1.04×10¹⁴ |
| 600 | 3×10¹⁸ | −0.369 | −654 | −636 | −649 | −654 | −659 | 3.11×10¹⁴ |
| 600 | 10¹⁹ | −0.307 | −551 | −532 | −545 | −550 | −555 | 1.04×10¹⁵ |
| 600 | 3×10¹⁹ | −0.250 | −456 | −437 | −450 | −455 | −460 | 3.09×10¹⁵ |
| 600 | 10²⁰ | −0.187 | −351 | −332 | −345 | −351 | −355 | 1.02×10¹⁶ |
| 600 | 3×10²⁰ | −0.128 | −253 | −235 | −248 | −253 | −258 | 2.95×10¹⁶ |
| 600 | 10²¹ | −0.059 | −139 | −121 | −134 | −139 | −145 | 8.62×10¹⁶ |
| 900 | 10¹⁷ | −0.829 | −948 | −840 | −937 | −947 | −952 | 6.95×10¹² |
| 900 | 3×10¹⁷ | −0.744 | −854 | −830 | −849 | −854 | −859 | 2.09×10¹³ |
| 900 | 10¹⁸ | −0.650 | −750 | −737 | −747 | −750 | −756 | 6.95×10¹³ |
| 900 | 3×10¹⁸ | −0.565 | −655 | −643 | −652 | −655 | −661 | 2.08×10¹⁴ |
| 900 | 10¹⁹ | −0.471 | −551 | −539 | −548 | −551 | −557 | 6.94×10¹⁴ |
| 900 | 3×10¹⁹ | −0.386 | −456 | −444 | −453 | −456 | −462 | 2.07×10¹⁵ |
| 900 | 10²⁰ | −0.292 | −352 | −339 | −348 | −352 | −358 | 6.83×10¹⁵ |
| 900 | 3×10²⁰ | −0.204 | −254 | −242 | −251 | −254 | −261 | 1.98×10¹⁶ |
| 900 | 10²¹ | −0.100 | −139 | −127 | −136 | −139 | −147 | 5.80×10¹⁶ |

With four different tenths of the k-points left out of the fit, the mean S at 300 K and 10¹⁹ electrons per cm³ is −544.8, −544.4, −544.1 and −544.6.

## Ordering S9

### From the bands alone

The Seebeck coefficient S is the mean entropy that a carrier takes with it, over its charge. It depends on how the time between collisions changes with energy, and not on its size, so with few carriers, all of one kind, the bands nearly settle it. Rigid bands are filled to each doping. Two simple models show how much it hangs on the scattering: one time for all carriers, and a rate in proportion to the density of states, as sound waves give. σ/τ is the conductivity for each second of that one time. A mean S is tr(σS)/tr σ, in which each direction counts by its conductivity, so off-diagonal terms can put it outside the three entries shown. The second model's rate can turn the sign of S, which is that model's doing and no prediction. Where heat excites about as many carriers as the doping gives, electrons and holes cancel in S, which then hangs on the gap and on the ratio of their times.

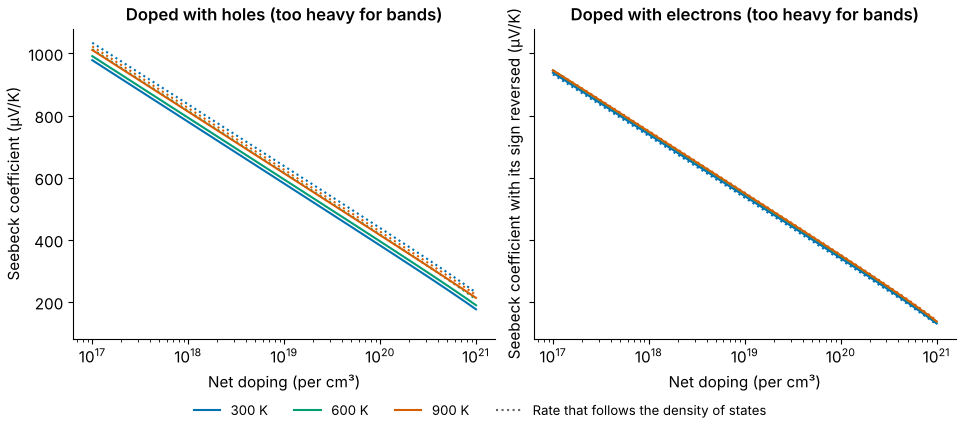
The Seebeck coefficient of state S9 of AlAsXeO5 (S16) from its bands alone, for grains side by side. Solid lines give every carrier the same time between collisions, and dotted ones a rate of scattering in proportion to the density of states. Where the carriers are too heavy for bands, the values are only formal.

With holes, which are too heavy for band transport, so that these are formal values, BoltzTraP2's sums give the following, with S in μV/K:

| T (K) | Net doping per cm³ | Fermi level into the band (eV) | S xx | S yy | S zz | Mean S | Mean S in the second model | σ/τ (S/(m s)) |
| --- | --- | --- | --- | --- | --- | --- | --- | --- |
| 300 | 10¹⁷ | −0.264 | +981 | +975 | +993 | +978 | +1034 | 5.94×10¹³ |
| 300 | 3×10¹⁷ | −0.236 | +886 | +880 | +899 | +883 | +940 | 1.78×10¹⁴ |
| 300 | 10¹⁸ | −0.205 | +783 | +777 | +795 | +780 | +836 | 5.94×10¹⁴ |
| 300 | 3×10¹⁸ | −0.176 | +688 | +682 | +700 | +685 | +741 | 1.78×10¹⁵ |
| 300 | 10¹⁹ | −0.145 | +584 | +578 | +597 | +581 | +637 | 5.94×10¹⁵ |
| 300 | 3×10¹⁹ | −0.117 | +489 | +483 | +502 | +486 | +542 | 1.78×10¹⁶ |
| 300 | 10²⁰ | −0.085 | +385 | +379 | +398 | +382 | +438 | 5.90×10¹⁶ |
| 300 | 3×10²⁰ | −0.055 | +289 | +282 | +303 | +286 | +341 | 1.74×10¹⁷ |
| 300 | 10²¹ | −0.019 | +181 | +172 | +199 | +176 | +230 | 5.48×10¹⁷ |
| 600 | 10¹⁷ | −0.548 | +994 | +988 | +1317 | +991 | +1013 | 4.08×10¹³ |
| 600 | 3×10¹⁷ | −0.492 | +899 | +894 | +1222 | +896 | +918 | 1.22×10¹⁴ |
| 600 | 10¹⁸ | −0.429 | +795 | +790 | +1119 | +793 | +815 | 4.08×10¹⁴ |
| 600 | 3×10¹⁸ | −0.373 | +701 | +695 | +1024 | +698 | +720 | 1.22×10¹⁵ |
| 600 | 10¹⁹ | −0.310 | +597 | +592 | +920 | +594 | +616 | 4.07×10¹⁵ |
| 600 | 3×10¹⁹ | −0.253 | +502 | +497 | +826 | +499 | +521 | 1.22×10¹⁶ |
| 600 | 10²⁰ | −0.190 | +398 | +392 | +723 | +395 | +417 | 4.04×10¹⁶ |
| 600 | 3×10²⁰ | −0.132 | +302 | +296 | +630 | +299 | +320 | 1.19×10¹⁷ |
| 600 | 10²¹ | −0.063 | +192 | +187 | +534 | +190 | +208 | 3.75×10¹⁷ |
| 900 | 10¹⁷ | −0.842 | +1012 | +1009 | +1294 | +1011 | +1022 | 3.01×10¹³ |
| 900 | 3×10¹⁷ | −0.757 | +918 | +914 | +1199 | +916 | +928 | 9.03×10¹³ |
| 900 | 10¹⁸ | −0.663 | +814 | +810 | +1095 | +812 | +824 | 3.01×10¹⁴ |
| 900 | 3×10¹⁸ | −0.578 | +720 | +716 | +1000 | +718 | +729 | 9.03×10¹⁴ |
| 900 | 10¹⁹ | −0.485 | +616 | +612 | +897 | +614 | +625 | 3.01×10¹⁵ |
| 900 | 3×10¹⁹ | −0.399 | +521 | +517 | +802 | +519 | +531 | 9.01×10¹⁵ |
| 900 | 10²⁰ | −0.305 | +417 | +413 | +698 | +415 | +426 | 2.99×10¹⁶ |
| 900 | 3×10²⁰ | −0.218 | +321 | +318 | +602 | +320 | +331 | 8.82×10¹⁶ |
| 900 | 10²¹ | −0.117 | +215 | +211 | +493 | +213 | +222 | 2.77×10¹⁷ |

With four different tenths of the k-points left out of the fit, the mean S at 300 K and 10¹⁹ holes per cm³ is +581.2, +580.9, +581.5 and +581.1.

With electrons, which are too heavy for band transport, so that these are formal values, BoltzTraP2's sums give the following, with S in μV/K:

| T (K) | Net doping per cm³ | Fermi level into the band (eV) | S xx | S yy | S zz | Mean S | Mean S in the second model | σ/τ (S/(m s)) |
| --- | --- | --- | --- | --- | --- | --- | --- | --- |
| 300 | 10¹⁷ | −0.262 | −938 | −903 | −944 | −938 | −932 | 2.16×10¹³ |
| 300 | 3×10¹⁷ | −0.234 | −843 | −809 | −850 | −843 | −838 | 6.49×10¹³ |
| 300 | 10¹⁸ | −0.202 | −739 | −705 | −746 | −739 | −734 | 2.16×10¹⁴ |
| 300 | 3×10¹⁸ | −0.174 | −645 | −610 | −651 | −645 | −639 | 6.48×10¹⁴ |
| 300 | 10¹⁹ | −0.143 | −541 | −506 | −547 | −541 | −535 | 2.16×10¹⁵ |
| 300 | 3×10¹⁹ | −0.114 | −446 | −411 | −453 | −446 | −440 | 6.45×10¹⁵ |
| 300 | 10²⁰ | −0.083 | −341 | −307 | −348 | −341 | −336 | 2.12×10¹⁶ |
| 300 | 3×10²⁰ | −0.053 | −244 | −210 | −251 | −244 | −239 | 6.09×10¹⁶ |
| 300 | 10²¹ | −0.018 | −131 | −96 | −138 | −131 | −128 | 1.74×10¹⁷ |
| 600 | 10¹⁷ | −0.545 | −945 | −927 | −948 | −945 | −945 | 1.07×10¹³ |
| 600 | 3×10¹⁷ | −0.488 | −850 | −832 | −854 | −850 | −851 | 3.22×10¹³ |
| 600 | 10¹⁸ | −0.426 | −747 | −729 | −750 | −747 | −747 | 1.07×10¹⁴ |
| 600 | 3×10¹⁸ | −0.369 | −652 | −634 | −655 | −652 | −652 | 3.21×10¹⁴ |
| 600 | 10¹⁹ | −0.307 | −548 | −530 | −551 | −548 | −548 | 1.07×10¹⁵ |
| 600 | 3×10¹⁹ | −0.250 | −453 | −435 | −456 | −453 | −453 | 3.20×10¹⁵ |
| 600 | 10²⁰ | −0.187 | −348 | −330 | −352 | −348 | −349 | 1.05×10¹⁶ |
| 600 | 3×10²⁰ | −0.128 | −251 | −233 | −254 | −251 | −252 | 3.04×10¹⁶ |
| 600 | 10²¹ | −0.059 | −136 | −118 | −140 | −136 | −138 | 8.83×10¹⁶ |
| 900 | 10¹⁷ | −0.829 | −946 | −784 | −943 | −945 | −945 | 7.13×10¹² |
| 900 | 3×10¹⁷ | −0.744 | −852 | −822 | −854 | −852 | −854 | 2.14×10¹³ |
| 900 | 10¹⁸ | −0.650 | −748 | −735 | −750 | −748 | −750 | 7.12×10¹³ |
| 900 | 3×10¹⁸ | −0.565 | −653 | −641 | −656 | −653 | −655 | 2.14×10¹⁴ |
| 900 | 10¹⁹ | −0.472 | −550 | −538 | −552 | −550 | −552 | 7.11×10¹⁴ |
| 900 | 3×10¹⁹ | −0.386 | −455 | −443 | −457 | −455 | −457 | 2.13×10¹⁵ |
| 900 | 10²⁰ | −0.292 | −350 | −338 | −352 | −350 | −352 | 7.00×10¹⁵ |
| 900 | 3×10²⁰ | −0.204 | −252 | −240 | −255 | −252 | −255 | 2.03×10¹⁶ |
| 900 | 10²¹ | −0.100 | −138 | −126 | −140 | −137 | −141 | 5.90×10¹⁶ |

With four different tenths of the k-points left out of the fit, the mean S at 300 K and 10¹⁹ electrons per cm³ is −540.8, −540.6, −540.1 and −540.6.

### Limits

The error bar on a Seebeck coefficient from the bands alone is its largest change when a tenth of the k-points is left out of the fit. That covers the sampling alone, and not the functional or the model. Spin–orbit coupling is left out of S16 and S9, though heavy elements make up much of a band edge in the run that relaxed the cell, so that side's mass is uncertain. No Hubbard term is added. The moments were started opposed, as in the lowest of the calculated orders, and the cell ended with 0.0 μB. That state is kept at every temperature. Any open shell's filling is the one in which the run settled, and wasn't compared with others. No power factor is given. Moments that heat has disordered would scatter the carriers and change their bands, which this calculation leaves out. The holes are so heavy that they may hop, and the Seebeck coefficient of a band then doesn't apply. The electrons are so heavy that they may hop, and the Seebeck coefficient of a band then doesn't apply. The bands are taken as rigid, and as they are at 0 K. Whether the crystal can be doped so far, or survives these temperatures, isn't decided here.
